# The Hubbard U and Hund's J: NaFeCuO2, polymorph S1

The nominal charges in NaFeCuO2 are Na +1, Fe +2, Cu +1 and O -2.

Semilocal functionals spread the electrons of a partly filled d or f shell too far, because each electron partly repels itself. DFT+U adds a penalty on fractional occupations of that shell, and its strength U has to come from somewhere. Here it is calculated in two ways, in VASP 6.6.1 with r²SCAN.

The structure is state S107 of polymorph S1. These are its lattice vectors in Å, and its atoms with their fractional coordinates:

```
   3.0059    0.0000    0.0000
  -1.4875   15.2873    0.0000
  -0.0007   -3.8173   15.2272
1 O 0.5289 0.0321 0.3202
2 O 0.9222 0.8161 0.9904
3 O 0.3523 0.6757 0.0176
4 O 0.1017 0.1796 0.2951
5 O 0.0257 0.0255 0.1527
6 O 0.9242 0.8192 0.3285
7 O 0.3480 0.6663 0.3415
8 O 0.5965 0.1682 0.1237
9 O 0.0281 0.0298 0.4844
10 O 0.4254 0.8223 0.1608
11 O 0.8548 0.6787 0.1818
12 O 0.6031 0.1825 0.4652
13 O 0.0202 0.0135 0.8114
14 O 0.4183 0.8071 0.4906
15 O 0.8399 0.6507 0.5056
16 O 0.5938 0.1620 0.7959
17 O 0.5237 0.0204 0.6470
18 O 0.4170 0.8048 0.8188
19 O 0.8484 0.6658 0.8504
20 O 0.0990 0.1723 0.6315
21 O 0.5208 0.0154 0.9817
22 O 0.9135 0.7973 0.6525
23 O 0.3381 0.6463 0.6805
24 O 0.0911 0.1580 0.9579
25 Na 0.4756 0.9234 0.4069
26 Na 0.6505 0.2797 0.3715
27 Na 0.2918 0.5545 0.4147
28 Na 0.9762 0.9255 0.2414
29 Na 0.1463 0.2676 0.1956
30 Na 0.4735 0.9200 0.0717
31 Na 0.6409 0.2599 0.0213
32 Na 0.9700 0.9122 0.8993
33 Na 0.7891 0.5497 0.5937
34 Na 0.4681 0.9080 0.7315
35 Na 0.9713 0.9139 0.5689
36 Na 0.1500 0.2798 0.5495
37 Fe 0.0652 0.1053 0.3922
38 Fe 0.8888 0.7481 0.0876
39 Fe 0.5624 0.0999 0.2228
40 Fe 0.8833 0.7371 0.4158
41 Fe 0.0576 0.0901 0.0525
42 Fe 0.3901 0.7496 0.2539
43 Fe 0.5563 0.0871 0.8861
44 Fe 0.3783 0.7276 0.5782
45 Fe 0.0587 0.0914 0.7224
46 Fe 0.3855 0.7409 0.9196
47 Fe 0.5630 0.0999 0.5584
48 Fe 0.8793 0.7288 0.7490
49 Cu 0.2903 0.5483 0.9923
50 Cu 0.7336 0.4350 0.2200
51 Cu 0.2958 0.5601 0.2452
52 Cu 0.2312 0.4301 0.0979
53 Cu 0.7933 0.5553 0.1196
54 Cu 0.6603 0.2891 0.8415
55 Cu 0.7281 0.4232 0.9716
56 Cu 0.1590 0.2859 0.7179
57 Cu 0.2242 0.4168 0.8467
58 Cu 0.7877 0.5447 0.8657
59 Cu 0.7226 0.4141 0.7232
60 Cu 0.2868 0.5440 0.7413
```

## The U that matches a hybrid functional

A hybrid functional removes part of the same self-interaction error as a U does, with no parameter for each element. So one way to fix U is to ask at which value r²SCAN+U leaves the same moment on the open shell as HSE06 does. That moment measures how far the shell's electrons are shared with its neighbours. All these runs have the cell of 60 atoms, a 4×1×1 k-mesh and a cutoff of 500 eV, so that they can be compared directly. The U has Dudarev's form, in which it stands for U − J. Every run starts from the orbitals at U = 4 eV, directly or through its neighbours in U, and is restarted if it doesn't settle, sometimes from free atoms. The inputs shown are excerpts, and the cycles shown are the last start's last. HSE06 has PRECFOCK = Fast. In the tables of moments, ion 37 is Fe, ion 38 is Fe, ion 39 is Fe, ion 40 is Fe, ion 41 is Fe, ion 42 is Fe, ion 43 is Fe, ion 44 is Fe, ion 45 is Fe, ion 46 is Fe, ion 47 is Fe, ion 48 is Fe.

### r²SCAN+U at U = 0 eV

```
DAV:  16    -0.578653741404E+03    0.11923E-03   -0.86574E-05  3040   0.140E-01    0.365E-02
DAV:  17    -0.578653692264E+03    0.49140E-04   -0.21123E-04  3832   0.113E-01
   1 F= -.57865369E+03 E0= -.57861836E+03  d E =-.706606E-01  mag=    58.1413

 magnetization (x)
# of ion       s       p       d       f       tot
   37        0.015   0.010   4.050   0.000   4.076
   38        0.016   0.013   4.045   0.000   4.075
   39        0.015   0.011   4.051   0.000   4.078
   40        0.016   0.010   4.013   0.001   4.040
   41        0.016   0.012   4.069   0.000   4.098
   42        0.016   0.012   4.031   0.000   4.060
   43        0.016   0.012   4.069   0.001   4.098
   44        0.016   0.013   4.001   0.001   4.030
   45        0.016   0.011   4.040   0.001   4.068
   46        0.016   0.013   4.048   0.000   4.078
   47        0.016   0.011   4.036   0.000   4.063
   48        0.016   0.011   4.045   0.000   4.072
```

| Spin | Highest filled level (eV) | Lowest empty level (eV) |
| --- | --- | --- |
| 1 | 4.9489 | 5.0948 |
| 2 | 4.9467 | 4.9781 |

The number of filled bands differs between k-points. A band crosses the Fermi level on this mesh, so there is no gap.

### r²SCAN+U at U = 2 eV

```
DAV:  13    -0.569354855993E+03   -0.10043E-03   -0.59929E-04  5968   0.264E-01    0.963E-02
DAV:  14    -0.569354810835E+03    0.45158E-04   -0.11762E-04  3616   0.233E-01
   1 F= -.56935481E+03 E0= -.56933172E+03  d E =-.461805E-01  mag=    58.4653

 magnetization (x)
# of ion       s       p       d       f       tot
   37        0.016   0.011   4.136   0.000   4.164
   38        0.017   0.014   4.148   0.000   4.180
   39        0.016   0.012   4.143   0.000   4.172
   40        0.017   0.011   4.118   0.000   4.146
   41        0.017   0.013   4.162   0.000   4.193
   42        0.017   0.013   4.134   0.000   4.165
   43        0.017   0.013   4.163   0.000   4.194
   44        0.017   0.014   4.078   0.000   4.109
   45        0.017   0.012   4.143   0.000   4.173
   46        0.017   0.014   4.150   0.000   4.182
   47        0.017   0.012   4.136   0.000   4.165
   48        0.017   0.012   4.153   0.000   4.183
```

| Spin | Highest filled level (eV) | Lowest empty level (eV) |
| --- | --- | --- |
| 1 | 5.1516 | 5.3619 |
| 2 | 5.2534 | 5.2576 |

The number of filled bands differs between k-points. A band crosses the Fermi level on this mesh, so there is no gap.

### r²SCAN+U at U = 4 eV

```
ENCUT = 500
LASPH = True
LMAXMIX = 6
EDIFF = 5.9999999999999995e-05
ISMEAR = 0
SIGMA = 0.1
ISPIN = 2
LDAU = True
LDAUTYPE = 2
LDAUL = -1 -1 2 -1
LDAUU = 0 0 4 0
LDAUJ = 0 0 0 0
METAGGA = R2SCAN
ISTART = 0
ICHARG = 2
```

```
DAV:  24    -0.560943809480E+03   -0.17380E-03   -0.14051E-03  7328   0.244E-01    0.720E-02
DAV:  25    -0.560943807539E+03    0.19403E-05   -0.79378E-05  3632   0.959E-02
   1 F= -.56094381E+03 E0= -.56092463E+03  d E =-.383580E-01  mag=    58.5359

 magnetization (x)
# of ion       s       p       d       f       tot
   37        0.017   0.013   4.220   0.000   4.251
   38        0.018   0.016   4.235   0.000   4.270
   39        0.018   0.014   4.241   0.000   4.272
   40        0.018   0.013   4.218   0.000   4.249
   41        0.018   0.015   4.247   0.000   4.281
   42        0.018   0.015   4.225   0.000   4.259
   43        0.018   0.015   4.247   0.000   4.281
   44        0.018   0.015   4.157   0.000   4.190
   45        0.018   0.014   4.234   0.000   4.266
   46        0.018   0.016   4.237   0.000   4.271
   47        0.018   0.014   4.230   0.000   4.262
   48        0.018   0.014   4.243   0.000   4.275
```

| Spin | Highest filled level (eV) | Lowest empty level (eV) |
| --- | --- | --- |
| 1 | 5.3575 | 5.6166 |
| 2 | 5.5082 | 5.5482 |

The number of filled bands differs between k-points. A band crosses the Fermi level on this mesh, so there is no gap.

### r²SCAN+U at U = 6 eV

```
DAV:  14    -0.553346614334E+03   -0.54884E-04   -0.71768E-04  5872   0.303E-01    0.862E-02
DAV:  15    -0.553346596741E+03    0.17593E-04   -0.11478E-04  3920   0.122E-01
   1 F= -.55334660E+03 E0= -.55332977E+03  d E =-.336438E-01  mag=    58.5730

 magnetization (x)
# of ion       s       p       d       f       tot
   37        0.019   0.015   4.325   0.000   4.359
   38        0.019   0.018   4.315   0.000   4.352
   39        0.019   0.016   4.327   0.000   4.362
   40        0.019   0.015   4.303   0.000   4.337
   41        0.019   0.017   4.325   0.000   4.361
   42        0.019   0.017   4.308   0.000   4.344
   43        0.019   0.017   4.325   0.000   4.362
   44        0.018   0.017   4.239   0.000   4.275
   45        0.019   0.016   4.315   0.000   4.350
   46        0.019   0.017   4.316   0.000   4.353
   47        0.019   0.016   4.312   0.000   4.347
   48        0.019   0.016   4.324   0.000   4.358
```

| Spin | Highest filled level (eV) | Lowest empty level (eV) |
| --- | --- | --- |
| 1 | 5.5829 | 5.8842 |
| 2 | 5.7679 | 5.9031 |

The number of filled bands differs between k-points. A band crosses the Fermi level on this mesh, so there is no gap.

### r²SCAN+U at U = 8 eV

```
DAV:  12    -0.546538534458E+03    0.67318E-04   -0.57809E-04  6048   0.152E-01    0.541E-02
DAV:  13    -0.546538514972E+03    0.19486E-04   -0.13059E-04  4000   0.113E-01
   1 F= -.54653851E+03 E0= -.54652455E+03  d E =-.279218E-01  mag=    58.7460

 magnetization (x)
# of ion       s       p       d       f       tot
   37        0.020   0.017   4.404   0.000   4.442
   38        0.020   0.020   4.389   0.000   4.429
   39        0.020   0.018   4.402   0.000   4.440
   40        0.020   0.017   4.380   0.000   4.417
   41        0.020   0.019   4.397   0.000   4.437
   42        0.020   0.019   4.383   0.000   4.422
   43        0.020   0.019   4.398   0.000   4.438
   44        0.020   0.018   4.388   0.000   4.427
   45        0.020   0.018   4.390   0.000   4.429
   46        0.020   0.020   4.390   0.000   4.430
   47        0.020   0.018   4.390   0.000   4.428
   48        0.020   0.018   4.397   0.000   4.435
```

| Spin | Highest filled level (eV) | Lowest empty level (eV) |
| --- | --- | --- |
| 1 | 5.8227 | 6.1548 |
| 2 | 6.0284 | 6.2837 |

The number of filled bands differs between k-points. A band crosses the Fermi level on this mesh, so there is no gap.

### r²SCAN+U at U = 10 eV

```
DAV:  13    -0.540461932603E+03    0.75464E-04   -0.25647E-04  4224   0.119E-01    0.378E-02
DAV:  14    -0.540461889382E+03    0.43220E-04   -0.72254E-05  3168   0.981E-02
   1 F= -.54046189E+03 E0= -.54044370E+03  d E =-.363851E-01  mag=    58.8818

 magnetization (x)
# of ion       s       p       d       f       tot
   37        0.021   0.020   4.473   0.000   4.515
   38        0.021   0.022   4.459   0.000   4.503
   39        0.021   0.021   4.471   0.000   4.513
   40        0.021   0.019   4.457   0.000   4.498
   41        0.021   0.022   4.465   0.000   4.509
   42        0.021   0.022   4.455   0.000   4.498
   43        0.021   0.022   4.466   0.000   4.510
   44        0.022   0.020   4.463   0.000   4.505
   45        0.021   0.021   4.462   0.000   4.504
   46        0.021   0.022   4.460   0.000   4.504
   47        0.021   0.020   4.462   0.000   4.504
   48        0.021   0.020   4.468   0.000   4.510
```

| Spin | Highest filled level (eV) | Lowest empty level (eV) |
| --- | --- | --- |
| 1 | 5.9401 | 6.2557 |
| 2 | 6.1711 | 6.6588 |

The number of filled bands differs between k-points. A band crosses the Fermi level on this mesh, so there is no gap.

### HSE06

```
ENCUT = 500
LASPH = True
LMAXMIX = 6
EDIFF = 0.00023999999999999998
ISMEAR = 0
SIGMA = 0.1
ISPIN = 2
GGA = PE
LHFCALC = True
HFSCREEN = 0.20787
PRECFOCK = Fast
ISTART = 1
ICHARG = 0
```

```
DAV:  17    -0.444940426308E+03    0.28618E-03   -0.61227E-04  4176   0.195E-01    0.151E-01
DAV:  18    -0.444940276088E+03    0.15022E-03   -0.41681E-04  3768   0.174E-01
   1 F= -.44494028E+03 E0= -.44493631E+03  d E =-.793606E-02  mag=    58.5003

 magnetization (x)
# of ion       s       p       d       f       tot
   37        0.011   0.014   4.121   0.001   4.147
   38        0.013   0.016   4.181   0.000   4.211
   39        0.012   0.014   4.181   0.000   4.208
   40        0.013   0.013   4.167   0.001   4.193
   41        0.013   0.015   4.190   0.000   4.218
   42        0.013   0.015   4.172   0.000   4.201
   43        0.013   0.015   4.191   0.001   4.219
   44        0.012   0.015   4.098   0.001   4.126
   45        0.013   0.014   4.184   0.000   4.211
   46        0.013   0.016   4.184   0.000   4.214
   47        0.012   0.014   4.177   0.000   4.203
   48        0.012   0.014   4.189   0.000   4.216
```

| Spin | Highest filled level (eV) | Lowest empty level (eV) |
| --- | --- | --- |
| 1 | 4.8213 | 5.4568 |
| 2 | 5.1044 | 5.3322 |

The number of filled bands differs between k-points. A band crosses the Fermi level on this mesh, so there is no gap.

### The start of HSE06

HSE06 ran beside the scan, and went on from a run at U = 4 eV of its own, which had the same input and ended as follows.

```
DAV:  29    -0.560929291213E+03   -0.11830E-03   -0.52314E-04  5475   0.210E-01    0.477E-02
DAV:  30    -0.560929321467E+03   -0.30254E-04   -0.24254E-04  4575   0.124E-01
   1 F= -.56092932E+03 E0= -.56090794E+03  d E =-.427707E-01  mag=    58.5387

 magnetization (x)
# of ion       s       p       d       f       tot
   37        0.017   0.013   4.216   0.000   4.246
   38        0.018   0.016   4.235   0.000   4.269
   39        0.018   0.014   4.240   0.000   4.271
   40        0.018   0.013   4.190   0.000   4.221
   41        0.018   0.015   4.247   0.000   4.281
   42        0.018   0.015   4.226   0.000   4.259
   43        0.018   0.015   4.247   0.000   4.281
   44        0.018   0.014   4.202   0.000   4.235
   45        0.018   0.014   4.234   0.000   4.266
   46        0.018   0.016   4.236   0.000   4.270
   47        0.018   0.014   4.231   0.000   4.262
   48        0.018   0.014   4.240   0.000   4.272
```

Its energy differs from the scan's at that U by 0.02 eV per cell, so the two may fill their orbitals differently.

### Matching

Every run is a metal, so the gap fixes no U.

Fe's mean moment is 4.1696 μB in HSE06, and 4.1387 and 4.2278 at U = 2 and 4 eV. So U = 2 + 2 × (4.1696 − 4.1387) / (4.2278 − 4.1387) = 2.69 eV. Atom by atom the same working gives 1.65, 2.76, 2.78, 2.98, 2.66, 2.84, 2.67, 2.51, 2.90, 2.78, 2.87, 2.80, and those that match have a standard deviation of 0.33 eV. The moment changes by 0.0445 μB per eV there, so its last printed digit is worth 0.02 eV. In quadrature these give ± 0.33 eV, which is numerical only.

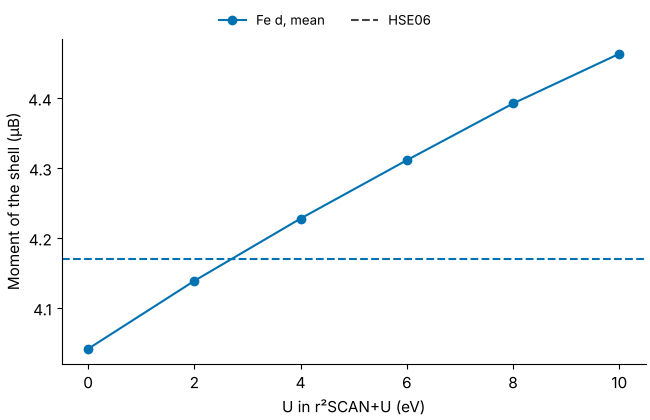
The open shell's moment in r²SCAN+U against U. The dashed lines are HSE06's values on the same cell and k-mesh.

## Linear response

The exact energy is straight between whole numbers of electrons, and a semilocal functional's is curved. DFT+U assumes that the same should hold for one shell. Linear response measures that curvature. The levels of one atom's shell are lowered by a small amount α, and the shell's electrons N are counted. With the density held the answer is χ₀ = dN/dα, which comes from the orbitals mixing anew, and in a metal also from their refilling. Once the density is self-consistent it is χ, which the electrons' repulsion has made smaller. Then U = 1/χ − 1/χ₀. In VASP the shift is LDAUTYPE = 3, whose LDAUU and LDAUJ lower the two spins' levels. It can't be joined with a U, so the state that answers is plain r²SCAN's. A meta-GGA's potential depends on the kinetic-energy density too, so that is held along with the density. The occupation matrices are held with them, which is why the bare count is read from the table of charges. Only the shifted atom's own answer is inverted, and not the matrix over all sites.

### Fe (atom 41), in a cell of 60 atoms

The cell is the primitive one, which puts the shifted atom's nearest image 3.01 Å away, and the k-mesh is 9×2×2. The shifted atom is made a species of its own, so these outputs number the ions anew, with it as ion 1. Of the other Fe, ion 50 lies 5.28 Å from it, ion 51 lies 5.39 Å from it, ion 52 lies 3.04 Å from it, ion 53 lies 8.75 Å from it, ion 54 lies 6.88 Å from it, ion 55 lies 3 Å from it, ion 56 lies 8.27 Å from it, ion 57 lies 5.19 Å from it, ion 58 lies 5.45 Å from it, ion 59 lies 7.94 Å from it, ion 60 lies 6.36 Å from it.

The main lines of the ground state's input and its cycles, both from its last start if it needed several, the shell's occupation matrix for each spin, and the charges and moments:

```
ENCUT = 500
LASPH = True
LMAXMIX = 6
EDIFF = 1.2e-06
ISMEAR = 0
SIGMA = 0.1
ISPIN = 2
METAGGA = R2SCAN
LDAU = True
LDAUTYPE = 3
LDAUL = 2 -1 -1 -1 2
LDAUU = 0 0 0 0 0
LDAUJ = 0 0 0 0 0
ISTART = 0
ICHARG = 2
```

```
       N       E                     dE             d eps       ncg     rms          rms(c)
DAV:   1     0.149657656995E+05    0.14966E+05   -0.20739E+05 32948   0.278E+03
DAV:   2     0.337466933311E+04   -0.11591E+05   -0.10838E+05 35668   0.108E+03
DAV:   3     0.651263683556E+02   -0.33095E+04   -0.30442E+04 50984   0.697E+02
DAV:   4    -0.659316253691E+03   -0.72444E+03   -0.65439E+03 55352   0.425E+02
DAV:   5    -0.830567856554E+03   -0.17125E+03   -0.15540E+03 55896   0.291E+02
DAV:   6    -0.863326244191E+03   -0.32758E+02   -0.31410E+02 57072   0.119E+02    0.904E+01
DAV:   7    -0.595842156201E+03    0.26748E+03   -0.32488E+02 53040   0.203E+02    0.534E+01
DAV:   8    -0.593202285575E+03    0.26399E+01   -0.10010E+02 54480   0.150E+02    0.668E+01
DAV:   9    -0.578821539755E+03    0.14381E+02   -0.57338E+01 56768   0.653E+01    0.392E+01
DAV:  10    -0.581271246762E+03   -0.24497E+01   -0.29256E+01 55760   0.565E+01    0.408E+01
DAV:  11    -0.577023862727E+03    0.42474E+01   -0.74329E+00 50840   0.504E+01    0.292E+01
DAV:  12    -0.578060479643E+03   -0.10366E+01   -0.99403E+00 50480   0.459E+01    0.262E+01
DAV:  13    -0.578052904169E+03    0.75755E-02   -0.46367E+00 52536   0.257E+01    0.197E+01
DAV:  14    -0.578518607101E+03   -0.46570E+00   -0.20732E+00 55560   0.218E+01    0.143E+01
DAV:  15    -0.578549258189E+03   -0.30651E-01   -0.31254E+00 53272   0.240E+01    0.819E+00
DAV:  16    -0.578503003602E+03    0.46255E-01   -0.10269E+00 55392   0.114E+01    0.589E+00
DAV:  17    -0.578632225383E+03   -0.12922E+00   -0.29097E-01 51632   0.104E+01    0.386E+00
DAV:  18    -0.578718998115E+03   -0.86773E-01   -0.23661E-01 53680   0.845E+00    0.351E+00
DAV:  19    -0.578697839626E+03    0.21158E-01   -0.33902E-01 51200   0.870E+00    0.182E+00
DAV:  20    -0.578705731587E+03   -0.78920E-02   -0.49450E-02 55096   0.298E+00    0.113E+00
DAV:  21    -0.578708325896E+03   -0.25943E-02   -0.93270E-03 52472   0.199E+00    0.643E-01
DAV:  22    -0.578711028941E+03   -0.27030E-02   -0.11835E-02 55232   0.140E+00    0.267E-01
DAV:  23    -0.578712126927E+03   -0.10980E-02   -0.38464E-03 52912   0.565E-01    0.178E-01
DAV:  24    -0.578712303141E+03   -0.17621E-03   -0.74670E-04 52848   0.264E-01    0.127E-01
DAV:  25    -0.578712333835E+03   -0.30695E-04   -0.38616E-04 52136   0.269E-01    0.650E-02
DAV:  26    -0.578712385257E+03   -0.51422E-04   -0.19118E-04 54768   0.127E-01    0.462E-02
DAV:  27    -0.578712428151E+03   -0.42893E-04   -0.65553E-05 49464   0.894E-02    0.304E-02
DAV:  28    -0.578712426598E+03    0.15532E-05   -0.28524E-05 49048   0.726E-02    0.247E-02
DAV:  29    -0.578712422189E+03    0.44091E-05   -0.13744E-05 41184   0.387E-02    0.141E-02
DAV:  30    -0.578712422419E+03   -0.23079E-06   -0.60626E-06 27160   0.306E-02
   1 F= -.57871242E+03 E0= -.57868348E+03  d E =-.578781E-01  mag=    58.4813
```

```
spin component  1
  0.9523  0.0000 -0.0000  0.0159 -0.0000
  0.0000  0.9629 -0.0069 -0.0000  0.0138
 -0.0000 -0.0069  0.9409  0.0000 -0.0041
  0.0159 -0.0000  0.0000  0.9579 -0.0000
 -0.0000  0.0138 -0.0041 -0.0000  0.9453
spin component  2
  0.1402  0.0000  0.0000  0.0766  0.0001
  0.0000  0.1952 -0.0358  0.0000  0.0621
  0.0000 -0.0358  0.0803 -0.0000 -0.0165
  0.0766  0.0000 -0.0000  0.1575 -0.0000
  0.0001  0.0621 -0.0165 -0.0000  0.1102
```

```
 total charge
# of ion       s       p       d       f       tot
    1        2.142   6.412   5.420   0.022  13.997
   50        2.138   6.395   5.426   0.020  13.978
   51        2.140   6.410   5.433   0.023  14.006
   52        2.139   6.400   5.425   0.021  13.985
   53        2.136   6.390   5.448   0.020  13.994
   54        2.139   6.406   5.444   0.022  14.011
   55        2.141   6.409   5.423   0.022  13.995
   56        2.135   6.382   5.452   0.019  13.989
   57        2.137   6.398   5.436   0.021  13.992
   58        2.140   6.406   5.431   0.022  13.999
   59        2.137   6.394   5.437   0.021  13.988
   60        2.137   6.395   5.429   0.021  13.982

 magnetization (x)
# of ion       s       p       d       f       tot
    1        0.016   0.012   4.068   0.001   4.097
   50        0.015   0.010   4.052   0.000   4.078
   51        0.016   0.013   4.042   0.000   4.072
   52        0.015   0.011   4.055   0.000   4.082
   53        0.016   0.010   4.014   0.001   4.040
   54        0.016   0.013   4.028   0.001   4.057
   55        0.016   0.012   4.063   0.001   4.093
   56        0.016   0.013   3.999   0.001   4.028
   57        0.016   0.011   4.037   0.001   4.065
   58        0.016   0.013   4.042   0.000   4.073
   59        0.016   0.011   4.031   0.001   4.059
   60        0.015   0.011   4.047   0.000   4.074
```

The two traces add to 4.7593 + 0.6834 = 5.4427 d electrons. The table of charges is a slightly different projection, and has 5.420. A run with the density held has this input, and a self-consistent one ICHARG = 1 in place of 11:

```
ENCUT = 500
LASPH = True
LMAXMIX = 6
EDIFF = 1.2e-06
ISMEAR = 0
SIGMA = 0.1
ISPIN = 2
METAGGA = R2SCAN
LDAU = True
LDAUTYPE = 3
LDAUL = 2 -1 -1 -1 2
LDAUU = 0.1 0.0 0.0 0.0 0.0
LDAUJ = 0.1 0.0 0.0 0.0 0.0
ISTART = 1
ICHARG = 11
```

With the density held, and LDAUU = 0 and LDAUJ = 0, which should give back the ground state:

```
DAV:   5    -0.578712418552E+03   -0.82742E-07   -0.83034E-07 18376   0.821E-03
DAV:   6    -0.578712418619E+03   -0.66677E-07   -0.66660E-07 18184   0.856E-03
   1 F= -.57871242E+03 E0= -.57868348E+03  d E =-.578733E-01  mag=    58.4813

 total charge
# of ion       s       p       d       f       tot
    1        2.142   6.412   5.420   0.022  13.997
   50        2.138   6.395   5.426   0.020  13.978
   51        2.140   6.410   5.433   0.023  14.006
   52        2.139   6.400   5.425   0.021  13.985
   53        2.136   6.390   5.448   0.020  13.994
   54        2.139   6.406   5.443   0.022  14.011
   55        2.141   6.409   5.423   0.022  13.995
   56        2.135   6.382   5.452   0.019  13.989
   57        2.137   6.398   5.436   0.021  13.992
   58        2.140   6.406   5.431   0.022  13.999
   59        2.137   6.394   5.437   0.021  13.988
   60        2.137   6.395   5.429   0.021  13.981

 magnetization (x)
# of ion       s       p       d       f       tot
    1        0.016   0.012   4.068   0.001   4.097
   50        0.015   0.010   4.052   0.000   4.078
   51        0.016   0.013   4.042   0.000   4.072
   52        0.015   0.011   4.055   0.000   4.082
   53        0.016   0.010   4.014   0.001   4.040
   54        0.016   0.013   4.028   0.001   4.057
   55        0.016   0.012   4.063   0.001   4.093
   56        0.016   0.013   3.999   0.001   4.028
   57        0.016   0.011   4.037   0.001   4.065
   58        0.016   0.013   4.042   0.000   4.073
   59        0.016   0.011   4.031   0.001   4.059
   60        0.015   0.011   4.047   0.000   4.074
```

With the density held, and LDAUU = 0.1 and LDAUJ = 0.1:

```
DAV:   5    -0.579258257848E+03   -0.17270E-06   -0.17254E-06 18352   0.123E-02
DAV:   6    -0.579258257975E+03   -0.12745E-06   -0.12811E-06 18160   0.894E-03
   1 F= -.57925826E+03 E0= -.57922895E+03  d E =-.586126E-01  mag=    58.4813

 total charge
# of ion       s       p       d       f       tot
    1        2.142   6.412   5.453   0.022  14.030
   50        2.138   6.395   5.425   0.020  13.977
   51        2.140   6.410   5.433   0.023  14.006
   52        2.139   6.400   5.427   0.021  13.986
   53        2.136   6.390   5.445   0.020  13.991
   54        2.139   6.406   5.442   0.022  14.010
   55        2.141   6.409   5.425   0.022  13.997
   56        2.135   6.382   5.450   0.019  13.986
   57        2.137   6.398   5.436   0.021  13.992
   58        2.140   6.406   5.430   0.022  13.999
   59        2.137   6.394   5.435   0.021  13.987
   60        2.137   6.395   5.428   0.021  13.980

 magnetization (x)
# of ion       s       p       d       f       tot
    1        0.016   0.012   4.039   0.001   4.068
   50        0.015   0.010   4.052   0.001   4.079
   51        0.016   0.013   4.042   0.000   4.072
   52        0.015   0.011   4.053   0.000   4.081
   53        0.016   0.010   4.017   0.001   4.043
   54        0.016   0.013   4.029   0.001   4.058
   55        0.016   0.013   4.061   0.001   4.091
   56        0.016   0.013   4.002   0.001   4.031
   57        0.016   0.011   4.037   0.001   4.065
   58        0.016   0.013   4.043   0.000   4.073
   59        0.016   0.011   4.033   0.001   4.060
   60        0.015   0.011   4.048   0.000   4.075
```

With the density held, and LDAUU = -0.1 and LDAUJ = -0.1:

```
DAV:   5    -0.578169442652E+03   -0.17992E-06   -0.17976E-06 18352   0.127E-02
DAV:   6    -0.578169442786E+03   -0.13353E-06   -0.13360E-06 18160   0.904E-03
   1 F= -.57816944E+03 E0= -.57814073E+03  d E =-.574343E-01  mag=    58.4813

 total charge
# of ion       s       p       d       f       tot
    1        2.142   6.412   5.395   0.022  13.972
   50        2.138   6.395   5.426   0.020  13.979
   51        2.140   6.410   5.434   0.023  14.007
   52        2.139   6.400   5.423   0.021  13.983
   53        2.136   6.390   5.450   0.020  13.996
   54        2.139   6.406   5.444   0.022  14.011
   55        2.141   6.410   5.422   0.022  13.994
   56        2.135   6.382   5.454   0.019  13.990
   57        2.137   6.398   5.436   0.021  13.992
   58        2.140   6.406   5.431   0.022  14.000
   59        2.137   6.394   5.437   0.021  13.989
   60        2.137   6.395   5.430   0.021  13.982

 magnetization (x)
# of ion       s       p       d       f       tot
    1        0.016   0.012   4.089   0.001   4.118
   50        0.015   0.010   4.051   0.000   4.077
   51        0.016   0.013   4.041   0.000   4.071
   52        0.015   0.011   4.057   0.000   4.084
   53        0.016   0.010   4.012   0.001   4.039
   54        0.016   0.013   4.027   0.001   4.056
   55        0.016   0.012   4.065   0.001   4.094
   56        0.016   0.013   3.997   0.001   4.027
   57        0.016   0.011   4.037   0.001   4.065
   58        0.016   0.013   4.042   0.000   4.072
   59        0.016   0.011   4.031   0.001   4.058
   60        0.015   0.011   4.046   0.000   4.073
```

Self-consistent, with LDAUU = 0.1 and LDAUJ = 0.1:

```
DAV:   9    -0.579257086696E+03   -0.27727E-05   -0.69968E-07 18904   0.127E-02    0.258E-03
DAV:  10    -0.579257087433E+03   -0.73673E-06   -0.50854E-07 18448   0.765E-03
   1 F= -.57925709E+03 E0= -.57922810E+03  d E =-.579665E-01  mag=    58.4815

spin component  1
  0.9523  0.0000 -0.0000  0.0159 -0.0000
  0.0000  0.9629 -0.0069 -0.0000  0.0138
 -0.0000 -0.0069  0.9409  0.0000 -0.0041
  0.0159 -0.0000  0.0000  0.9580 -0.0000
 -0.0000  0.0138 -0.0041 -0.0000  0.9453
spin component  2
  0.1415  0.0000  0.0000  0.0771  0.0001
  0.0000  0.1977 -0.0356  0.0000  0.0617
  0.0000 -0.0356  0.0812 -0.0000 -0.0167
  0.0771  0.0000 -0.0000  0.1588 -0.0000
  0.0001  0.0617 -0.0167 -0.0000  0.1120
```

The traces are 4.7594 + 0.6912 = 5.4506.

Self-consistent, with LDAUU = -0.1 and LDAUJ = -0.1:

```
DAV:   9    -0.578168504450E+03    0.20369E-05   -0.77258E-07 19008   0.151E-02    0.278E-03
DAV:  10    -0.578168503711E+03    0.73962E-06   -0.54504E-07 18624   0.781E-03
   1 F= -.57816850E+03 E0= -.57813963E+03  d E =-.577543E-01  mag=    58.4824

spin component  1
  0.9523  0.0000 -0.0000  0.0159 -0.0000
  0.0000  0.9629 -0.0069 -0.0000  0.0139
 -0.0000 -0.0069  0.9408  0.0000 -0.0041
  0.0159 -0.0000  0.0000  0.9579 -0.0000
 -0.0000  0.0139 -0.0041 -0.0000  0.9453
spin component  2
  0.1389  0.0000  0.0000  0.0762  0.0001
  0.0000  0.1929 -0.0359  0.0000  0.0624
  0.0000 -0.0359  0.0793 -0.0000 -0.0164
  0.0762  0.0000 -0.0000  0.1562 -0.0000
  0.0001  0.0624 -0.0164 -0.0000  0.1086
```

The traces are 4.7592 + 0.6759 = 5.4351.

With the density held, and LDAUU = 0.05 and LDAUJ = 0.05:

```
DAV:   5    -0.578984926757E+03   -0.11738E-06   -0.11725E-06 18328   0.113E-02
DAV:   6    -0.578984926844E+03   -0.87341E-07   -0.87447E-07 18160   0.716E-03
   1 F= -.57898493E+03 E0= -.57895583E+03  d E =-.581991E-01  mag=    58.4813

 total charge
# of ion       s       p       d       f       tot
    1        2.142   6.412   5.436   0.022  14.012
   50        2.138   6.395   5.426   0.020  13.978
   51        2.140   6.410   5.433   0.023  14.006
   52        2.139   6.400   5.426   0.021  13.985
   53        2.136   6.390   5.447   0.020  13.993
   54        2.139   6.406   5.443   0.022  14.010
   55        2.141   6.409   5.424   0.022  13.996
   56        2.135   6.382   5.451   0.019  13.987
   57        2.137   6.398   5.436   0.021  13.992
   58        2.140   6.406   5.431   0.022  13.999
   59        2.137   6.394   5.436   0.021  13.988
   60        2.137   6.395   5.429   0.021  13.981

 magnetization (x)
# of ion       s       p       d       f       tot
    1        0.016   0.012   4.055   0.001   4.084
   50        0.015   0.010   4.052   0.000   4.078
   51        0.016   0.013   4.042   0.000   4.072
   52        0.015   0.011   4.054   0.000   4.081
   53        0.016   0.010   4.015   0.001   4.042
   54        0.016   0.013   4.029   0.001   4.058
   55        0.016   0.012   4.062   0.001   4.092
   56        0.016   0.013   4.000   0.001   4.029
   57        0.016   0.011   4.037   0.001   4.065
   58        0.016   0.013   4.043   0.000   4.073
   59        0.016   0.011   4.032   0.001   4.059
   60        0.015   0.011   4.047   0.000   4.074
```

With the density held, and LDAUU = -0.05 and LDAUJ = -0.05:

```
DAV:   5    -0.578440617597E+03   -0.11991E-06   -0.11986E-06 18352   0.114E-02
DAV:   6    -0.578440617687E+03   -0.90193E-07   -0.89487E-07 18160   0.723E-03
   1 F= -.57844062E+03 E0= -.57841181E+03  d E =-.576249E-01  mag=    58.4813

 total charge
# of ion       s       p       d       f       tot
    1        2.142   6.412   5.407   0.022  13.984
   50        2.138   6.395   5.426   0.020  13.979
   51        2.140   6.410   5.434   0.023  14.007
   52        2.139   6.400   5.424   0.021  13.984
   53        2.136   6.390   5.449   0.020  13.995
   54        2.139   6.406   5.444   0.022  14.011
   55        2.141   6.409   5.422   0.022  13.995
   56        2.135   6.382   5.453   0.019  13.989
   57        2.137   6.398   5.436   0.021  13.992
   58        2.140   6.406   5.431   0.022  13.999
   59        2.137   6.394   5.437   0.021  13.989
   60        2.137   6.395   5.430   0.021  13.982

 magnetization (x)
# of ion       s       p       d       f       tot
    1        0.016   0.012   4.079   0.001   4.108
   50        0.015   0.010   4.051   0.000   4.078
   51        0.016   0.013   4.041   0.000   4.071
   52        0.015   0.011   4.056   0.000   4.083
   53        0.016   0.010   4.013   0.001   4.039
   54        0.016   0.013   4.028   0.001   4.057
   55        0.016   0.012   4.064   0.001   4.093
   56        0.016   0.013   3.998   0.001   4.027
   57        0.016   0.011   4.037   0.001   4.065
   58        0.016   0.013   4.042   0.000   4.072
   59        0.016   0.011   4.031   0.001   4.058
   60        0.015   0.011   4.046   0.000   4.073
```

Self-consistent, with LDAUU = 0.05 and LDAUJ = 0.05:

```
DAV:   9    -0.578984650120E+03   -0.61240E-06   -0.60281E-07 18472   0.945E-03    0.198E-03
DAV:  10    -0.578984650962E+03   -0.84199E-06   -0.48397E-07 18544   0.808E-03
   1 F= -.57898465E+03 E0= -.57895570E+03  d E =-.579097E-01  mag=    58.4817

spin component  1
  0.9523  0.0000 -0.0000  0.0159 -0.0000
  0.0000  0.9629 -0.0069 -0.0000  0.0138
 -0.0000 -0.0069  0.9409  0.0000 -0.0041
  0.0159 -0.0000  0.0000  0.9579 -0.0000
 -0.0000  0.0138 -0.0041 -0.0000  0.9453
spin component  2
  0.1409  0.0000  0.0000  0.0769  0.0001
  0.0000  0.1964 -0.0357  0.0000  0.0619
  0.0000 -0.0357  0.0808 -0.0000 -0.0166
  0.0769  0.0000 -0.0000  0.1582 -0.0000
  0.0001  0.0619 -0.0166 -0.0000  0.1111
```

The traces are 4.7593 + 0.6874 = 5.4467.

Self-consistent, with LDAUU = -0.05 and LDAUJ = -0.05:

```
DAV:   9    -0.578440361283E+03    0.39247E-06   -0.62102E-07 18624   0.892E-03    0.200E-03
DAV:  10    -0.578440360218E+03    0.10655E-05   -0.52059E-07 18328   0.844E-03
   1 F= -.57844036E+03 E0= -.57841146E+03  d E =-.578071E-01  mag=    58.4822

spin component  1
  0.9523  0.0000 -0.0000  0.0159 -0.0000
  0.0000  0.9629 -0.0069 -0.0000  0.0139
 -0.0000 -0.0069  0.9409  0.0000 -0.0041
  0.0159 -0.0000  0.0000  0.9579 -0.0000
 -0.0000  0.0139 -0.0041 -0.0000  0.9453
spin component  2
  0.1396  0.0000  0.0000  0.0764  0.0001
  0.0000  0.1940 -0.0358  0.0000  0.0622
  0.0000 -0.0358  0.0798 -0.0000 -0.0164
  0.0764  0.0000 -0.0000  0.1569 -0.0000
  0.0001  0.0622 -0.0164 -0.0000  0.1094
```

The traces are 4.7593 + 0.6797 = 5.4390.

With the density held, and LDAUU = 0.1 and LDAUJ = -0.1:

```
DAV:   5    -0.579121302413E+03   -0.17279E-06   -0.17231E-06 18352   0.124E-02
DAV:   6    -0.579121302541E+03   -0.12779E-06   -0.12807E-06 18160   0.894E-03
   1 F= -.57912130E+03 E0= -.57909259E+03  d E =-.574323E-01  mag=    58.4813

 total charge
# of ion       s       p       d       f       tot
    1        2.142   6.412   5.399   0.022  13.975
   50        2.138   6.395   5.426   0.020  13.979
   51        2.140   6.410   5.434   0.023  14.007
   52        2.139   6.400   5.423   0.021  13.983
   53        2.136   6.390   5.450   0.020  13.996
   54        2.139   6.406   5.444   0.022  14.011
   55        2.141   6.410   5.422   0.022  13.994
   56        2.135   6.382   5.454   0.019  13.990
   57        2.137   6.398   5.436   0.021  13.992
   58        2.140   6.406   5.431   0.022  14.000
   59        2.137   6.394   5.437   0.021  13.989
   60        2.137   6.395   5.430   0.021  13.982

 magnetization (x)
# of ion       s       p       d       f       tot
    1        0.016   0.012   4.093   0.001   4.122
   50        0.015   0.010   4.051   0.000   4.077
   51        0.016   0.013   4.041   0.000   4.071
   52        0.015   0.011   4.057   0.000   4.084
   53        0.016   0.010   4.012   0.001   4.039
   54        0.016   0.013   4.027   0.001   4.056
   55        0.016   0.012   4.065   0.001   4.094
   56        0.016   0.013   3.997   0.001   4.027
   57        0.016   0.011   4.037   0.001   4.065
   58        0.016   0.013   4.042   0.000   4.072
   59        0.016   0.011   4.031   0.001   4.058
   60        0.015   0.011   4.046   0.000   4.073
```

With the density held, and LDAUU = -0.1 and LDAUJ = 0.1:

```
DAV:   5    -0.578306398507E+03   -0.17998E-06   -0.17999E-06 18352   0.127E-02
DAV:   6    -0.578306398641E+03   -0.13303E-06   -0.13364E-06 18160   0.904E-03
   1 F= -.57830640E+03 E0= -.57827709E+03  d E =-.586152E-01  mag=    58.4813

 total charge
# of ion       s       p       d       f       tot
    1        2.142   6.412   5.450   0.022  14.026
   50        2.138   6.395   5.425   0.020  13.977
   51        2.140   6.410   5.433   0.023  14.006
   52        2.139   6.400   5.427   0.021  13.986
   53        2.136   6.390   5.445   0.020  13.991
   54        2.139   6.406   5.442   0.022  14.010
   55        2.141   6.409   5.425   0.022  13.997
   56        2.135   6.382   5.450   0.019  13.986
   57        2.137   6.398   5.436   0.021  13.992
   58        2.140   6.406   5.430   0.022  13.999
   59        2.137   6.394   5.435   0.021  13.987
   60        2.137   6.395   5.428   0.021  13.980

 magnetization (x)
# of ion       s       p       d       f       tot
    1        0.016   0.012   4.035   0.001   4.064
   50        0.015   0.010   4.052   0.001   4.079
   51        0.016   0.013   4.042   0.000   4.072
   52        0.015   0.011   4.053   0.000   4.081
   53        0.016   0.010   4.017   0.001   4.043
   54        0.016   0.013   4.029   0.001   4.058
   55        0.016   0.013   4.061   0.001   4.091
   56        0.016   0.013   4.002   0.001   4.031
   57        0.016   0.011   4.037   0.001   4.065
   58        0.016   0.013   4.043   0.000   4.073
   59        0.016   0.011   4.033   0.001   4.060
   60        0.015   0.011   4.048   0.000   4.075
```

Self-consistent, with LDAUU = 0.1 and LDAUJ = -0.1:

```
DAV:  10    -0.579120682671E+03    0.13299E-05   -0.41341E-07 18816   0.845E-03    0.218E-03
DAV:  11    -0.579120682306E+03    0.36528E-06   -0.49935E-07 18520   0.840E-03
   1 F= -.57912068E+03 E0= -.57909183E+03  d E =-.576981E-01  mag=    58.4828

spin component  1
  0.9529  0.0000 -0.0000  0.0158 -0.0000
  0.0000  0.9635 -0.0069 -0.0000  0.0138
 -0.0000 -0.0069  0.9417  0.0000 -0.0041
  0.0158 -0.0000  0.0000  0.9586 -0.0000
 -0.0000  0.0138 -0.0041 -0.0000  0.9460
spin component  2
  0.1383  0.0000  0.0000  0.0760  0.0001
  0.0000  0.1919 -0.0359  0.0000  0.0625
  0.0000 -0.0359  0.0789 -0.0000 -0.0163
  0.0760  0.0000 -0.0000  0.1557 -0.0000
  0.0001  0.0625 -0.0163 -0.0000  0.1078
```

The traces are 4.7627 + 0.6726 = 5.4353.

Self-consistent, with LDAUU = -0.1 and LDAUJ = 0.1:

```
DAV:  10    -0.578305587175E+03   -0.12907E-05   -0.39803E-07 18728   0.904E-03    0.245E-03
DAV:  11    -0.578305587390E+03   -0.21477E-06   -0.59674E-07 18584   0.920E-03
   1 F= -.57830559E+03 E0= -.57827657E+03  d E =-.580357E-01  mag=    58.4810

spin component  1
  0.9516  0.0000 -0.0000  0.0160 -0.0000
  0.0000  0.9623 -0.0069 -0.0000  0.0139
 -0.0000 -0.0069  0.9401  0.0000 -0.0041
  0.0160 -0.0000  0.0000  0.9573 -0.0000
 -0.0000  0.0139 -0.0041 -0.0000  0.9445
spin component  2
  0.1420  0.0000  0.0000  0.0772  0.0001
  0.0000  0.1988 -0.0355  0.0000  0.0614
  0.0000 -0.0355  0.0817 -0.0000 -0.0168
  0.0772  0.0000 -0.0000  0.1593 -0.0000
  0.0001  0.0614 -0.0168 -0.0000  0.1128
```

The traces are 4.7558 + 0.6946 = 5.4504.

For shifts of ±0.1 eV, χ₀ = (5.453 − 5.395) / 0.2 = 0.29000 and χ = (5.4506 − 5.4351) / 0.2 = 0.07750 electrons per eV. So U = 1/χ − 1/χ₀ = 12.90 − 3.45 = 9.45 eV, which the rounding of the printed numbers leaves uncertain by 0.11.

The energy falls by Nα + χα²/2, so the last cycles' energies give the same quantities by another road: χ₀ = (2 × (-578.7124186) − (-579.2582580) − (-578.1694428)) / 0.1² = 0.28635, and χ = (2 × (-578.7124224) − (-579.2570874) − (-578.1685037)) / 0.1² = 0.07463. From these U = 9.91 eV.

For shifts of ±0.05 eV, χ₀ = (5.436 − 5.407) / 0.1 = 0.29000 and χ = (5.4467 − 5.4390) / 0.1 = 0.07700 electrons per eV. So U = 1/χ − 1/χ₀ = 12.99 − 3.45 = 9.54 eV, which the rounding of the printed numbers leaves uncertain by 0.22.

The energy falls by Nα + χα²/2, so the last cycles' energies give the same quantities by another road: χ₀ = (2 × (-578.7124186) − (-578.9849268) − (-578.4406177)) / 0.05² = 0.28292, and χ = (2 × (-578.7124224) − (-578.9846510) − (-578.4403602)) / 0.05² = 0.06654. From these U = 11.49 eV.

For Hund's J the two spins are counted apart. With the density held they are half the sum and half the difference of the charge and the moment.

| Run | Lowering of ↑ (eV) | Of ↓ (eV) | ↑ electrons | ↓ electrons |
| --- | --- | --- | --- | --- |
| bare | 0.1 | 0.1 | 4.7460 | 0.7070 |
| bare | -0.1 | -0.1 | 4.7420 | 0.6530 |
| bare | 0.1 | -0.1 | 4.7460 | 0.6530 |
| bare | -0.1 | 0.1 | 4.7425 | 0.7075 |
| screened | 0.1 | 0.1 | 4.7594 | 0.6912 |
| screened | -0.1 | -0.1 | 4.7592 | 0.6759 |
| screened | 0.1 | -0.1 | 4.7627 | 0.6726 |
| screened | -0.1 | 0.1 | 4.7558 | 0.6946 |

Half the sum of the two kinds of shift's slopes is the answer to ↑ alone, and half their difference that to ↓ alone. With a row for each spin that answers and a column for each that is shifted, χ₀ = [[0.0188, 0.0012], [-0.0012, 0.2713]] and χ = [[0.0178, -0.0167], [-0.0167, 0.0933]]. Moving the printed numbers at random by their rounding moves J by more than 0.3 eV, so these matrices give none.

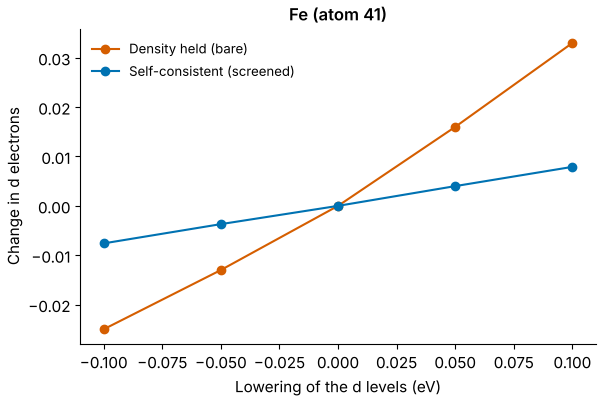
The electrons that one atom's shell gains as its levels are lowered, in the cell of 60 atoms. U is the inverse slope of the screened line less that of the bare one.

### Results of the linear response

Fe (atom 41) has U = 9.45 eV in the cell of 60 atoms, from the counts. Its errors are 0.11 eV from the printed digits, 0.45 eV from the difference between counts and energies, 1.59 eV from halving the shift (by the energies), or 1.65 eV in quadrature.

## The U that is adopted

All of this crystal's polymorphs share one U for each element, so that their results can be compared. It was fixed on polymorph S1, and is rounded to 0.1 eV. Fe takes the U that matches HSE06's moment, since a d shell's sharing of electrons with its neighbours sets bond lengths and magnetic couplings.

| Element | U (eV) | Fixed by |
| --- | --- | --- |
| Fe | 2.7 | HSE06's moment |

## Wall times of this state's scan and responses

```
VASP, r²SCAN+U at U = 4 eV, begun from free atoms: 60 atoms, 4×1×1 k-mesh, 1237 s with any restarts, on 16 CPU cores (AMD EPYC)
VASP, r²SCAN+U at U = 2 eV, begun from another U's orbitals: 60 atoms, 4×1×1 k-mesh, 747 s with any restarts, on 16 CPU cores (AMD EPYC)
VASP, r²SCAN+U at U = 0 eV, begun from another U's orbitals: 60 atoms, 4×1×1 k-mesh, 856 s with any restarts, on 16 CPU cores (AMD EPYC)
VASP, r²SCAN+U at U = 6 eV, begun from another U's orbitals: 60 atoms, 4×1×1 k-mesh, 782 s with any restarts, on 16 CPU cores (AMD EPYC)
VASP, r²SCAN+U at U = 8 eV, begun from another U's orbitals: 60 atoms, 4×1×1 k-mesh, 677 s with any restarts, on 16 CPU cores (AMD EPYC)
VASP, r²SCAN+U at U = 10 eV, begun from another U's orbitals: 60 atoms, 4×1×1 k-mesh, 708 s with any restarts, on 16 CPU cores (AMD EPYC)
VASP, r²SCAN's ground state, from free atoms: 60 atoms, 9×2×2 k-mesh, 5245 s with any restarts, on 16 CPU cores (AMD EPYC)
VASP, r²SCAN, with the density held, after a shift of 0 eV on atom 41: 60 atoms, 9×2×2 k-mesh, 665 s with any restarts, on 16 CPU cores (AMD EPYC)
VASP, r²SCAN, with the density held, after a shift of 0.1 eV on atom 41: 60 atoms, 9×2×2 k-mesh, 898 s with any restarts, on 16 CPU cores (AMD EPYC)
VASP, r²SCAN, with the density held, after a shift of -0.1 eV on atom 41: 60 atoms, 9×2×2 k-mesh, 943 s with any restarts, on 16 CPU cores (AMD EPYC)
VASP, r²SCAN, self-consistent, after a shift of 0.1 eV on atom 41: 60 atoms, 9×2×2 k-mesh, 1691 s with any restarts, on 16 CPU cores (AMD EPYC)
VASP, r²SCAN, self-consistent, after a shift of -0.1 eV on atom 41: 60 atoms, 9×2×2 k-mesh, 1421 s with any restarts, on 16 CPU cores (AMD EPYC)
VASP, r²SCAN, with the density held, after a shift of 0.05 eV on atom 41: 60 atoms, 9×2×2 k-mesh, 648 s with any restarts, on 16 CPU cores (AMD EPYC)
VASP, r²SCAN, with the density held, after a shift of -0.05 eV on atom 41: 60 atoms, 9×2×2 k-mesh, 712 s with any restarts, on 16 CPU cores (AMD EPYC)
VASP, r²SCAN, self-consistent, after a shift of 0.05 eV on atom 41: 60 atoms, 9×2×2 k-mesh, 1195 s with any restarts, on 16 CPU cores (AMD EPYC)
VASP, r²SCAN, self-consistent, after a shift of -0.05 eV on atom 41: 60 atoms, 9×2×2 k-mesh, 1149 s with any restarts, on 16 CPU cores (AMD EPYC)
VASP, r²SCAN, with the density held, after opposite shifts of 0.1 eV on atom 41: 60 atoms, 9×2×2 k-mesh, 738 s with any restarts, on 16 CPU cores (AMD EPYC)
VASP, r²SCAN, with the density held, after opposite shifts of -0.1 eV on atom 41: 60 atoms, 9×2×2 k-mesh, 619 s with any restarts, on 16 CPU cores (AMD EPYC)
VASP, r²SCAN, self-consistent, after opposite shifts of 0.1 eV on atom 41: 60 atoms, 9×2×2 k-mesh, 1550 s with any restarts, on 16 CPU cores (AMD EPYC)
VASP, r²SCAN, self-consistent, after opposite shifts of -0.1 eV on atom 41: 60 atoms, 9×2×2 k-mesh, 1565 s with any restarts, on 16 CPU cores (AMD EPYC)
VASP, HSE06, begun from r²SCAN+U's orbitals: 60 atoms, 4×1×1 k-mesh, 7319 s with any restarts, on 48 CPU cores (AMD EPYC)
```

## Limits

The open shells' moments start parallel. That need not be the lowest spin order, so gaps in another order or on another k-mesh will differ. There is no spin–orbit coupling, and the atoms are held where r²SCAN+rVV10 put them. The runs leave out rVV10. A U belongs to the projectors on which it acts, here those of VASP's Fe_sv_GW, and doesn't carry over to another code or another PAW file. Plain r²SCAN makes this state a metal. The linear response includes the refilling of levels. Only the atoms named were shifted. Any other kind of site may answer differently, which the errors leave out. A matched U is a fit to HSE06, and the linear response's is a curvature of r²SCAN's energy, so the two need not agree, and neither's error covers their difference. The response is from one cell only, whose size is untested, for Fe (atom 41). HSE06 started from a second run at U = 4 eV, which didn't end at the scan's energy, so the match may compare two fillings of the orbitals. The cell's net moment with no U is 58.146 μB with the scan's k-mesh and smearing and 58.482 with the response's, so it isn't converged in those.
